# Optical properties: GdTc4Pt12, polymorph F1 (part 2 of 2)

Calculated with VASP (r²SCAN+rVV10+U).

GdTc4Pt12 is treated as an alloy, with no charges.

## Ordering F1-45 (Cm)

Its density was then held while many empty bands were found on other meshes. ε₂ is the sum of the squared dipoles of all the vertical transitions at each energy, broadened by Gaussians of 0.2 eV, and ε₁ follows from it by the Kramers–Kronig relation. This treats electrons and holes as independent, so it has no excitons, no local fields and no transitions that need a phonon. These are the optical run's main settings.

```
ENCUT = 600
NBANDS = 457
ISMEAR = 0
SIGMA = 0.2
ISPIN = 2
LDAU = True
LDAUL = -1 3 -1
LDAUU = 0.0 2.6 0.0
METAGGA = R2SCAN
LUSE_VDW = True
BPARAM = 11.95
CPARAM = 0.0093
ICHARG = 11
LOPTICS = True
OMEGAMAX = 120
NEDOS = 12001
CSHIFT = 0.01
```

### Convergence

Bands cross the Fermi level, so there is no gap, and the free electrons screen light with a plasma energy ωp, which their velocities at the Fermi level set. A run is complete up to its top band's lowest level, measured from the Fermi level, and VASP rounds the number of bands up to suit its processors.

On the 2×2×2 mesh VASP gives this tensor of ωp², in eV²:

```
 plasma frequency squared (from intraband transitions)
       0.000       0.000      -0.000
       0.000       0.000       0.000
      -0.000       0.000       0.000
```

On the 3×2×2 mesh VASP gives this tensor of ωp², in eV²:

```
 plasma frequency squared (from intraband transitions)
       3.154       0.000       0.173
       0.000       6.409       0.000
       0.173       0.000       0.744
```

On the 4×2×2 mesh VASP gives this tensor of ωp², in eV²:

```
 plasma frequency squared (from intraband transitions)
       1.234       0.000       0.155
       0.000       2.923       0.000
       0.155       0.000       0.786
```

| Mesh | Distinct points | Bands | Complete to (eV) | ωp² along x (eV²) | Along y | Along z |
| --- | --- | --- | --- | --- | --- | --- |
| 2×2×2 | 6 | 464 | 20.73 | 0.00 | 0.00 | 0.00 |
| 3×2×2 | 8 | 464 | 20.76 | 3.15 | 6.41 | 0.74 |
| 4×2×2 | 10 | 464 | 20.75 | 1.23 | 2.92 | 0.79 |

A metal's sums are rough, so the meshes are averaged. Symmetry cancels the velocity at every point of the 2×2×2 mesh, so its ωp² is left out of the mean, and it takes the others'. The free electrons add −ωp² / (ω (ω + iγ)) to the tensor, with an assumed damping γ of 0.1 eV. VASP's mean ωp² is 2.542 eV², whose root is 1.59 eV.

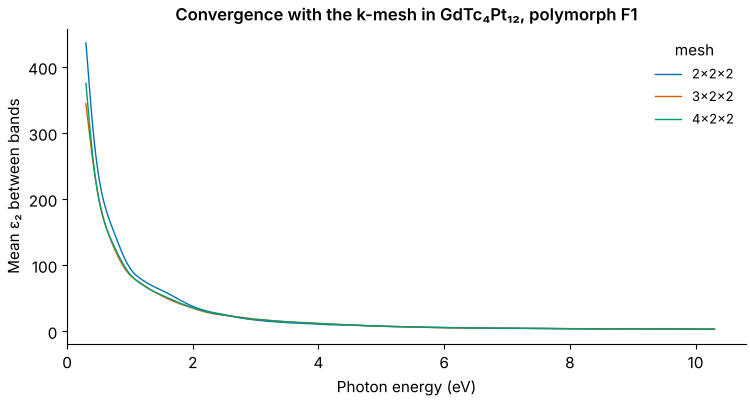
Ordering F1-45 (Cm). The mean ε₂ of transitions between bands on each k-mesh, as calculated, with no shift and no further smoothing.

### The spectrum

 These are rows of VASP's imaginary part, every 0.1 eV and then every 0.5, on the 4×2×2 mesh, which has only the transitions between bands.

```
  frequency dependent IMAGINARY DIELECTRIC FUNCTION (independent particle, no local field effects) density-density
     E(ev)      X         Y         Z
    0.100000  368.568366  314.502573  324.407023
    0.200000  497.919412  416.095599  425.242200
    0.300000  422.270911  356.197770  347.874810
    0.400000  298.612647  272.904019  244.819364
    0.500000  210.964590  216.027218  179.933330
    0.600000  164.869314  179.039464  145.737808
    0.700000  140.013570  150.447868  125.638754
    0.800000  119.926900  125.284771  110.648713
    0.900000  100.816957  103.861231   97.118764
    1.000000   85.749214   89.308046   84.629413
    1.100000   75.519611   81.731555   74.226324
    1.200000   67.857202   76.568574   66.535513
    1.300000   61.325795   70.723026   61.071446
    1.400000   56.076528   64.792376   56.934517
    1.500000   51.990385   59.520535   53.384576
    1.600000   48.213970   54.487649   49.816491
    1.700000   44.344451   49.512160   46.026223
    1.800000   40.717465   44.925963   42.146681
    1.900000   37.580131   40.787093   38.399072
    2.000000   34.881947   36.972956   35.082551
    2.100000   32.541717   33.529808   32.301381
    2.200000   30.514281   30.447959   29.837919
    2.300000   28.829325   27.727015   27.512841
    2.400000   27.478841   25.458431   25.454617
    2.500000   26.120588   23.595004   23.831833
    2.600000   24.337687   22.048371   22.488411
    2.700000   22.225895   20.815259   21.226943
    2.800000   20.280221   19.735761   20.116562
    2.900000   18.896512   18.609690   19.211194
    3.000000   18.117105   17.552266   18.388585
    3.100000   17.626847   16.743585   17.551164
    3.200000   17.062089   16.042996   16.757952
    3.300000   16.334170   15.274691   16.062193
    3.400000   15.539837   14.530257   15.358355
    3.500000   14.780268   13.939344   14.563695
    3.600000   14.157460   13.480801   13.753984
    3.700000   13.702652   13.079057   13.043933
    3.800000   13.273475   12.681964   12.494036
    3.900000   12.688017   12.231059   12.077426
    4.000000   11.959684   11.704777   11.716976
    4.100000   11.274288   11.160354   11.364053
    4.200000   10.764081   10.664273   10.974349
    4.300000   10.418010   10.255000   10.482657
    4.400000   10.175727    9.891243    9.915142
    4.500000    9.962290    9.477536    9.387372
    4.600000    9.662980    9.021643    8.954641
    4.700000    9.221287    8.595990    8.600332
    4.800000    8.738286    8.215285    8.314342
    4.900000    8.347151    7.867336    8.098438
    5.000000    8.062086    7.539810    7.897145
    5.100000    7.826542    7.230059    7.627770
    5.200000    7.584879    6.979360    7.314534
    5.300000    7.280406    6.834397    7.039322
    5.400000    6.887047    6.763822    6.799349
    5.500000    6.463936    6.670368    6.558722
    5.600000    6.122046    6.494466    6.340972
    5.700000    5.912493    6.262591    6.176510
    5.800000    5.791074    6.023654    6.053590
    5.900000    5.690669    5.791540    5.943951
    6.000000    5.579713    5.565243    5.813632
    6.100000    5.463404    5.358072    5.646413
    6.200000    5.358971    5.182398    5.478027
    6.300000    5.262072    5.031257    5.343137
    6.400000    5.158040    4.907174    5.206700
    6.500000    5.052475    4.828293    5.033792
    6.600000    4.960031    4.787506    4.874698
    6.700000    4.891859    4.754805    4.790236
    6.800000    4.833762    4.706177    4.750750
    6.900000    4.747619    4.639305    4.682344
    7.000000    4.626410    4.570814    4.572909
    7.100000    4.494355    4.516540    4.472633
    7.200000    4.365766    4.490014    4.413544
    7.300000    4.255345    4.490611    4.379985
    7.400000    4.172197    4.470021    4.348056
    7.500000    4.098557    4.370165    4.306078
    7.600000    4.018223    4.205686    4.242592
    7.700000    3.933813    4.051041    4.150131
    7.800000    3.852207    3.959062    4.043494
    7.900000    3.788761    3.927663    3.954481
    8.000000    3.753052    3.910316    3.890584
    8.100000    3.722395    3.862410    3.829159
    8.200000    3.674000    3.792919    3.764119
    8.300000    3.616512    3.732580    3.704942
    8.400000    3.572250    3.689358    3.652087
    8.500000    3.557605    3.662608    3.612642
    8.600000    3.567148    3.645264    3.608110
    8.700000    3.566737    3.622243    3.650909
    8.800000    3.532088    3.594781    3.713181
    8.900000    3.489618    3.582282    3.736862
    9.000000    3.477845    3.603901    3.697312
    9.100000    3.489945    3.654974    3.621378
    9.200000    3.490014    3.708822    3.536310
    9.300000    3.457088    3.759179    3.448915
    9.400000    3.396834    3.805142    3.372439
    9.500000    3.337109    3.806097    3.335221
    9.600000    3.312122    3.733818    3.340799
    9.700000    3.323615    3.626414    3.359986
    9.800000    3.342058    3.533803    3.377673
    9.900000    3.345361    3.467598    3.391717
   10.000000    3.319234    3.422671    3.384526
   10.100000    3.270959    3.388903    3.352719
   10.200000    3.250676    3.348846    3.327728
   10.300000    3.293840    3.300871    3.329050
   10.500000    3.361039    3.196447    3.316750
   11.000000    3.007278    2.893683    2.940819
   11.500000    2.754754    2.570117    2.719909
   12.000000    2.533765    2.390845    2.563643
   12.500000    2.424549    2.223969    2.465415
   13.000000    2.165790    2.009660    2.221488
   13.500000    2.067708    2.081240    1.958550
   14.000000    1.936710    2.037508    1.902234
   14.500000    1.925127    2.101662    1.887727
   15.000000    1.937892    2.082805    1.805778
   15.500000    1.955410    2.031561    1.911170
   16.000000    1.946668    1.920516    1.926206
   16.500000    2.061804    1.951115    1.975450
   17.000000    2.189069    2.064493    2.075715
   17.500000    2.382738    2.264407    2.309583
   18.000000    2.696238    2.584423    2.704303
   18.500000    3.074929    3.070544    3.108178
   19.000000    3.186973    3.343732    3.397541
   19.500000    3.471339    3.228407    3.565409
   20.000000    3.494737    3.379159    3.415980
   20.500000    3.113797    3.015889    3.030045
```

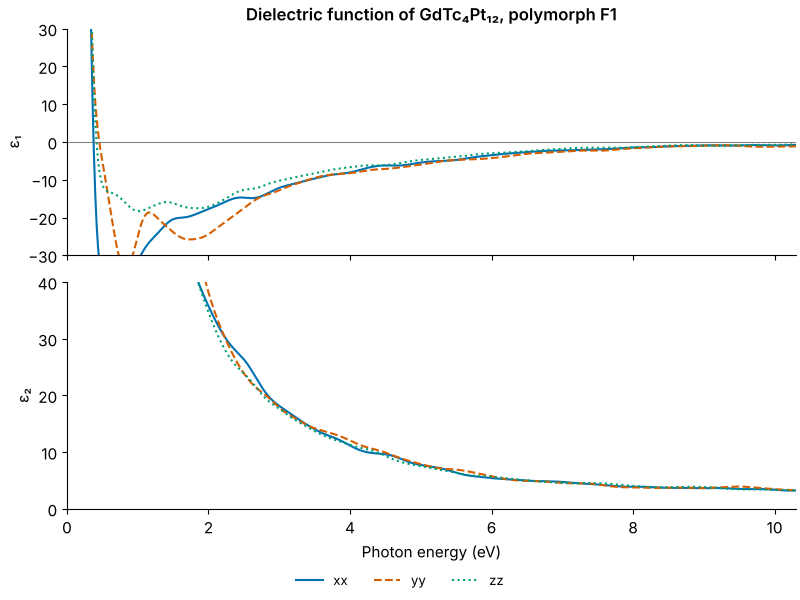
Ordering F1-45 (Cm). The real (top) and imaginary (bottom) diagonal parts of the dielectric tensor from independent transitions in r²SCAN+rVV10+U, with the free electrons' term. It is drawn from 0.1 eV, with the scales cut.

The table gives the tensor that results, in the axes above, each value as a mean over 0.02 eV. The complex index is n + ik = √ε, the absorption coefficient is α = 4πk/λ, and the reflectance face on is |(√ε − 1)/(√ε + 1)|². In the table n, k and α are those of the mean of the tensor's diagonal, and R is the mean over its three principal polarisations.

| Energy (eV) | ε₁ xx | ε₁ yy | ε₁ zz | ε₂ xx | ε₂ yy | ε₂ zz | n | k | α (1/µm) | R (%) |
| --- | --- | --- | --- | --- | --- | --- | --- | --- | --- | --- |
| 0.2 | 288.27 | 208.65 | 263.16 | 507.89 | 488.45 | 426.39 | 19.888 | 11.923 | 24.17 | 86.2 |
| 0.3 | 81.69 | 65.05 | 79.89 | 435.32 | 387.61 | 358.85 | 15.438 | 12.758 | 38.79 | 85.7 |
| 0.4 | -13.75 | 10.61 | 5.58 | 317.39 | 288.50 | 260.11 | 12.031 | 11.997 | 48.64 | 84.6 |
| 0.5 | -35.32 | -5.14 | -11.31 | 227.46 | 228.46 | 192.16 | 9.986 | 10.816 | 54.81 | 83.2 |
| 0.6 | -32.60 | -16.33 | -13.26 | 176.47 | 191.92 | 153.18 | 8.785 | 9.895 | 60.17 | 81.8 |
| 0.7 | -31.16 | -27.32 | -14.06 | 148.46 | 161.94 | 129.21 | 7.885 | 9.292 | 65.93 | 80.8 |
| 0.8 | -33.97 | -33.41 | -15.63 | 126.59 | 133.39 | 112.11 | 7.050 | 8.796 | 71.32 | 80.1 |
| 0.9 | -34.68 | -31.76 | -17.40 | 105.95 | 108.81 | 98.15 | 6.326 | 8.244 | 75.20 | 79.1 |
| 1.0 | -31.66 | -24.95 | -18.27 | 89.66 | 92.76 | 86.06 | 5.829 | 7.677 | 77.81 | 77.9 |
| 1.1 | -28.15 | -19.57 | -17.94 | 78.51 | 85.30 | 76.10 | 5.524 | 7.239 | 80.70 | 76.7 |
| 1.2 | -25.78 | -18.86 | -17.11 | 70.12 | 80.99 | 68.36 | 5.264 | 6.949 | 84.52 | 76.0 |
| 1.3 | -23.78 | -20.52 | -16.34 | 63.04 | 75.93 | 62.33 | 4.993 | 6.719 | 88.53 | 75.4 |
| 1.4 | -21.79 | -22.25 | -15.92 | 57.48 | 70.29 | 57.65 | 4.742 | 6.517 | 92.47 | 74.8 |
| 1.5 | -20.47 | -23.86 | -16.20 | 53.33 | 64.66 | 53.71 | 4.500 | 6.358 | 96.67 | 74.5 |
| 1.6 | -20.07 | -25.19 | -16.88 | 49.58 | 58.82 | 49.72 | 4.238 | 6.219 | 100.85 | 74.3 |
| 1.7 | -19.85 | -25.77 | -17.34 | 45.65 | 53.01 | 45.67 | 3.969 | 6.061 | 104.44 | 74.1 |
| 1.8 | -19.28 | -25.73 | -17.54 | 41.88 | 47.68 | 41.83 | 3.719 | 5.889 | 107.43 | 73.8 |
| 1.9 | -18.50 | -25.33 | -17.51 | 38.61 | 42.75 | 38.15 | 3.488 | 5.711 | 109.98 | 73.4 |
| 2.0 | -17.76 | -24.42 | -17.14 | 35.76 | 38.20 | 34.67 | 3.277 | 5.524 | 111.98 | 73.0 |
| 2.1 | -17.01 | -23.08 | -16.43 | 33.18 | 34.32 | 31.53 | 3.096 | 5.331 | 113.48 | 72.5 |
| 2.2 | -16.17 | -21.68 | -15.46 | 30.92 | 31.12 | 28.83 | 2.945 | 5.142 | 114.66 | 71.9 |
| 2.3 | -15.34 | -20.32 | -14.33 | 29.10 | 28.34 | 26.66 | 2.824 | 4.964 | 115.71 | 71.2 |
| 2.4 | -14.79 | -18.92 | -13.31 | 27.70 | 25.94 | 25.09 | 2.729 | 4.808 | 116.96 | 70.5 |
| 2.5 | -14.73 | -17.52 | -12.69 | 26.35 | 23.91 | 23.88 | 2.638 | 4.684 | 118.69 | 70.0 |
| 2.6 | -14.87 | -16.13 | -12.44 | 24.60 | 22.28 | 22.55 | 2.532 | 4.571 | 120.45 | 69.6 |
| 2.7 | -14.65 | -14.92 | -12.09 | 22.53 | 21.10 | 20.99 | 2.423 | 4.445 | 121.64 | 69.2 |
| 2.8 | -13.93 | -14.10 | -11.42 | 20.61 | 20.13 | 19.57 | 2.332 | 4.311 | 122.35 | 68.5 |
| 2.9 | -12.98 | -13.52 | -10.73 | 19.17 | 19.03 | 18.52 | 2.259 | 4.185 | 123.00 | 67.8 |
| 3.0 | -12.15 | -12.80 | -10.26 | 18.15 | 17.85 | 17.65 | 2.197 | 4.070 | 123.74 | 67.2 |
| 3.1 | -11.56 | -11.99 | -9.87 | 17.28 | 16.90 | 16.75 | 2.141 | 3.965 | 124.59 | 66.5 |
| 3.2 | -11.10 | -11.32 | -9.45 | 16.40 | 16.14 | 15.88 | 2.086 | 3.869 | 125.50 | 65.9 |
| 3.3 | -10.62 | -10.73 | -9.04 | 15.54 | 15.39 | 15.12 | 2.032 | 3.776 | 126.31 | 65.3 |
| 3.4 | -10.14 | -10.11 | -8.68 | 14.76 | 14.71 | 14.40 | 1.984 | 3.685 | 126.99 | 64.7 |
| 3.5 | -9.69 | -9.51 | -8.31 | 14.04 | 14.20 | 13.69 | 1.943 | 3.598 | 127.62 | 64.0 |
| 3.6 | -9.22 | -9.05 | -7.90 | 13.40 | 13.81 | 13.07 | 1.909 | 3.517 | 128.33 | 63.3 |
| 3.7 | -8.81 | -8.74 | -7.52 | 12.89 | 13.45 | 12.54 | 1.880 | 3.448 | 129.31 | 62.7 |
| 3.8 | -8.55 | -8.55 | -7.18 | 12.42 | 13.07 | 12.10 | 1.847 | 3.391 | 130.62 | 62.3 |
| 3.9 | -8.36 | -8.42 | -6.91 | 11.83 | 12.60 | 11.69 | 1.803 | 3.339 | 131.97 | 62.0 |
| 4.0 | -8.07 | -8.26 | -6.67 | 11.15 | 12.04 | 11.27 | 1.753 | 3.277 | 132.87 | 61.7 |
| 4.1 | -7.62 | -8.01 | -6.43 | 10.54 | 11.48 | 10.90 | 1.711 | 3.206 | 133.24 | 61.2 |
| 4.2 | -7.10 | -7.69 | -6.24 | 10.10 | 11.00 | 10.61 | 1.685 | 3.138 | 133.59 | 60.5 |
| 4.3 | -6.64 | -7.41 | -6.19 | 9.86 | 10.65 | 10.32 | 1.665 | 3.085 | 134.46 | 59.9 |
| 4.4 | -6.33 | -7.24 | -6.21 | 9.73 | 10.33 | 9.89 | 1.638 | 3.046 | 135.85 | 59.6 |
| 4.5 | -6.22 | -7.14 | -6.14 | 9.61 | 9.92 | 9.33 | 1.598 | 3.009 | 137.24 | 59.5 |
| 4.6 | -6.24 | -6.99 | -5.91 | 9.35 | 9.44 | 8.77 | 1.550 | 2.964 | 138.18 | 59.4 |
| 4.7 | -6.24 | -6.76 | -5.59 | 8.90 | 8.99 | 8.32 | 1.502 | 2.908 | 138.51 | 59.1 |
| 4.8 | -6.06 | -6.51 | -5.27 | 8.39 | 8.58 | 7.98 | 1.462 | 2.843 | 138.32 | 58.6 |
| 4.9 | -5.75 | -6.25 | -4.98 | 7.99 | 8.22 | 7.72 | 1.435 | 2.778 | 137.99 | 57.9 |
| 5.0 | -5.46 | -5.99 | -4.76 | 7.73 | 7.88 | 7.51 | 1.415 | 2.722 | 137.94 | 57.2 |
| 5.1 | -5.25 | -5.73 | -4.60 | 7.52 | 7.55 | 7.28 | 1.394 | 2.671 | 138.08 | 56.6 |
| 5.2 | -5.11 | -5.41 | -4.42 | 7.32 | 7.27 | 7.02 | 1.374 | 2.621 | 138.13 | 56.0 |
| 5.3 | -5.02 | -5.10 | -4.23 | 7.08 | 7.09 | 6.80 | 1.358 | 2.574 | 138.29 | 55.4 |
| 5.4 | -4.94 | -4.87 | -4.07 | 6.75 | 7.01 | 6.60 | 1.339 | 2.534 | 138.70 | 54.9 |
| 5.5 | -4.77 | -4.76 | -3.93 | 6.37 | 6.91 | 6.35 | 1.313 | 2.493 | 138.95 | 54.5 |
| 5.6 | -4.49 | -4.71 | -3.73 | 6.03 | 6.74 | 6.10 | 1.287 | 2.443 | 138.66 | 54.0 |
| 5.7 | -4.17 | -4.64 | -3.49 | 5.82 | 6.51 | 5.90 | 1.271 | 2.391 | 138.11 | 53.2 |
| 5.8 | -3.91 | -4.54 | -3.26 | 5.67 | 6.26 | 5.79 | 1.260 | 2.343 | 137.76 | 52.4 |
| 5.9 | -3.70 | -4.43 | -3.08 | 5.54 | 6.00 | 5.72 | 1.250 | 2.302 | 137.64 | 51.7 |
| 6.0 | -3.49 | -4.28 | -2.98 | 5.41 | 5.73 | 5.64 | 1.237 | 2.261 | 137.49 | 51.0 |
| 6.1 | -3.29 | -4.08 | -2.90 | 5.30 | 5.47 | 5.52 | 1.224 | 2.218 | 137.15 | 50.3 |
| 6.2 | -3.11 | -3.85 | -2.79 | 5.22 | 5.25 | 5.37 | 1.214 | 2.174 | 136.64 | 49.6 |
| 6.3 | -2.97 | -3.60 | -2.67 | 5.15 | 5.08 | 5.24 | 1.209 | 2.132 | 136.11 | 48.7 |
| 6.4 | -2.84 | -3.35 | -2.56 | 5.05 | 4.96 | 5.12 | 1.206 | 2.092 | 135.67 | 47.8 |
| 6.5 | -2.70 | -3.13 | -2.46 | 4.96 | 4.91 | 4.99 | 1.206 | 2.053 | 135.28 | 46.9 |
| 6.6 | -2.55 | -2.98 | -2.31 | 4.90 | 4.89 | 4.86 | 1.209 | 2.019 | 135.04 | 46.0 |
| 6.7 | -2.42 | -2.89 | -2.15 | 4.87 | 4.84 | 4.78 | 1.214 | 1.990 | 135.16 | 45.2 |
| 6.8 | -2.35 | -2.80 | -2.05 | 4.86 | 4.75 | 4.74 | 1.215 | 1.968 | 135.67 | 44.7 |
| 6.9 | -2.31 | -2.69 | -1.97 | 4.81 | 4.65 | 4.66 | 1.209 | 1.946 | 136.11 | 44.2 |
| 7.0 | -2.28 | -2.56 | -1.86 | 4.73 | 4.56 | 4.56 | 1.203 | 1.918 | 136.09 | 43.6 |
| 7.1 | -2.23 | -2.43 | -1.71 | 4.63 | 4.51 | 4.50 | 1.203 | 1.889 | 135.93 | 42.9 |
| 7.2 | -2.16 | -2.33 | -1.58 | 4.53 | 4.49 | 4.51 | 1.208 | 1.866 | 136.18 | 42.2 |
| 7.3 | -2.09 | -2.27 | -1.53 | 4.44 | 4.48 | 4.53 | 1.211 | 1.852 | 137.02 | 41.8 |
| 7.4 | -2.02 | -2.28 | -1.51 | 4.36 | 4.43 | 4.52 | 1.205 | 1.842 | 138.16 | 41.6 |
| 7.5 | -1.97 | -2.30 | -1.50 | 4.27 | 4.31 | 4.50 | 1.191 | 1.829 | 139.07 | 41.6 |
| 7.6 | -1.91 | -2.26 | -1.51 | 4.16 | 4.12 | 4.45 | 1.173 | 1.809 | 139.34 | 41.4 |
| 7.7 | -1.83 | -2.13 | -1.54 | 4.05 | 3.94 | 4.38 | 1.157 | 1.780 | 138.94 | 40.9 |
| 7.8 | -1.71 | -1.95 | -1.54 | 3.95 | 3.83 | 4.25 | 1.148 | 1.747 | 138.08 | 40.2 |
| 7.9 | -1.58 | -1.79 | -1.49 | 3.89 | 3.79 | 4.12 | 1.148 | 1.713 | 137.19 | 39.2 |
| 8.0 | -1.47 | -1.67 | -1.41 | 3.88 | 3.77 | 4.01 | 1.152 | 1.687 | 136.77 | 38.4 |
| 8.1 | -1.41 | -1.58 | -1.32 | 3.88 | 3.73 | 3.93 | 1.155 | 1.665 | 136.67 | 37.7 |
| 8.2 | -1.38 | -1.47 | -1.23 | 3.84 | 3.68 | 3.87 | 1.156 | 1.642 | 136.45 | 37.1 |
| 8.3 | -1.33 | -1.35 | -1.14 | 3.78 | 3.66 | 3.82 | 1.160 | 1.618 | 136.15 | 36.3 |
| 8.4 | -1.26 | -1.25 | -1.06 | 3.72 | 3.67 | 3.79 | 1.167 | 1.597 | 135.95 | 35.6 |
| 8.5 | -1.17 | -1.17 | -0.98 | 3.68 | 3.70 | 3.77 | 1.178 | 1.579 | 136.00 | 34.9 |
| 8.6 | -1.10 | -1.13 | -0.89 | 3.68 | 3.73 | 3.77 | 1.190 | 1.567 | 136.56 | 34.4 |
| 8.7 | -1.06 | -1.12 | -0.83 | 3.68 | 3.74 | 3.81 | 1.199 | 1.561 | 137.67 | 34.1 |
| 8.8 | -1.03 | -1.09 | -0.83 | 3.65 | 3.70 | 3.87 | 1.201 | 1.558 | 138.95 | 34.0 |
| 8.9 | -0.97 | -1.04 | -0.89 | 3.62 | 3.67 | 3.89 | 1.200 | 1.552 | 139.97 | 33.8 |
| 9.0 | -0.91 | -0.96 | -0.96 | 3.62 | 3.67 | 3.84 | 1.201 | 1.544 | 140.85 | 33.5 |
| 9.1 | -0.89 | -0.90 | -0.99 | 3.65 | 3.70 | 3.75 | 1.203 | 1.540 | 142.02 | 33.4 |
| 9.2 | -0.91 | -0.87 | -0.99 | 3.66 | 3.75 | 3.66 | 1.200 | 1.538 | 143.42 | 33.4 |
| 9.3 | -0.95 | -0.86 | -0.97 | 3.62 | 3.81 | 3.56 | 1.195 | 1.534 | 144.64 | 33.4 |
| 9.4 | -0.95 | -0.91 | -0.91 | 3.56 | 3.89 | 3.48 | 1.190 | 1.529 | 145.72 | 33.3 |
| 9.5 | -0.91 | -1.02 | -0.83 | 3.49 | 3.92 | 3.44 | 1.185 | 1.526 | 146.90 | 33.2 |
| 9.6 | -0.87 | -1.15 | -0.78 | 3.46 | 3.86 | 3.44 | 1.178 | 1.523 | 148.17 | 33.2 |
| 9.7 | -0.84 | -1.22 | -0.77 | 3.47 | 3.75 | 3.44 | 1.169 | 1.520 | 149.42 | 33.3 |
| 9.8 | -0.85 | -1.25 | -0.78 | 3.47 | 3.64 | 3.41 | 1.157 | 1.516 | 150.60 | 33.4 |
| 9.9 | -0.89 | -1.25 | -0.79 | 3.44 | 3.54 | 3.37 | 1.142 | 1.510 | 151.50 | 33.5 |
| 10.0 | -0.91 | -1.23 | -0.78 | 3.36 | 3.44 | 3.30 | 1.125 | 1.497 | 151.72 | 33.4 |
| 10.1 | -0.89 | -1.20 | -0.73 | 3.27 | 3.37 | 3.24 | 1.115 | 1.478 | 151.29 | 33.0 |
| 10.2 | -0.83 | -1.18 | -0.67 | 3.22 | 3.32 | 3.22 | 1.114 | 1.460 | 150.92 | 32.5 |
| 10.5 | -0.84 | -1.15 | -0.71 | 3.25 | 3.15 | 3.28 | 1.106 | 1.457 | 155.07 | 32.6 |
| 11.0 | -0.80 | -1.05 | -0.80 | 2.82 | 2.86 | 2.85 | 1.023 | 1.390 | 154.92 | 32.1 |
| 11.5 | -0.66 | -1.06 | -0.56 | 2.67 | 2.44 | 2.61 | 0.981 | 1.313 | 153.02 | 30.7 |
| 12.0 | -0.53 | -0.66 | -0.44 | 2.51 | 2.26 | 2.49 | 0.983 | 1.229 | 149.49 | 27.8 |
| 12.5 | -0.40 | -0.56 | -0.37 | 2.42 | 2.10 | 2.51 | 0.985 | 1.190 | 150.80 | 26.6 |
| 13.0 | -0.30 | -0.21 | -0.34 | 2.18 | 1.93 | 2.25 | 0.963 | 1.101 | 145.03 | 23.9 |
| 13.5 | -0.15 | -0.07 | -0.22 | 2.12 | 1.95 | 2.01 | 0.971 | 1.043 | 142.73 | 21.9 |
| 14.0 | 0.01 | 0.24 | 0.06 | 1.94 | 1.89 | 1.91 | 1.005 | 0.951 | 134.95 | 18.4 |
| 14.5 | 0.13 | 0.27 | 0.15 | 1.97 | 2.07 | 1.89 | 1.041 | 0.949 | 139.50 | 17.8 |
| 15.0 | 0.27 | 0.26 | 0.33 | 2.00 | 2.08 | 1.84 | 1.068 | 0.925 | 140.57 | 16.7 |
| 15.5 | 0.26 | 0.30 | 0.43 | 1.93 | 2.04 | 1.91 | 1.077 | 0.911 | 143.06 | 16.3 |
| 16.0 | 0.48 | 0.40 | 0.49 | 1.85 | 1.92 | 1.87 | 1.094 | 0.860 | 139.47 | 14.6 |
| 16.5 | 0.69 | 0.53 | 0.70 | 1.96 | 1.97 | 1.85 | 1.156 | 0.834 | 139.42 | 13.5 |
| 17.0 | 0.79 | 0.74 | 0.90 | 2.13 | 2.03 | 1.99 | 1.228 | 0.835 | 143.92 | 13.3 |
| 17.5 | 0.90 | 0.95 | 1.13 | 2.33 | 2.22 | 2.21 | 1.315 | 0.857 | 152.08 | 13.7 |
| 18.0 | 0.98 | 1.10 | 1.21 | 2.67 | 2.56 | 2.72 | 1.409 | 0.940 | 171.47 | 15.7 |
| 18.5 | 0.64 | 0.83 | 0.84 | 3.14 | 3.15 | 3.20 | 1.418 | 1.115 | 209.07 | 20.0 |
| 19.0 | 0.32 | 0.28 | 0.40 | 3.20 | 3.53 | 3.51 | 1.372 | 1.245 | 239.72 | 23.5 |
| 19.5 | -0.06 | -0.24 | -0.20 | 3.46 | 3.29 | 3.52 | 1.277 | 1.340 | 264.89 | 26.8 |
| 20.0 | -0.63 | -0.60 | -0.69 | 3.37 | 3.26 | 3.29 | 1.167 | 1.417 | 287.18 | 30.4 |
| 20.5 | -1.19 | -0.94 | -1.20 | 3.11 | 2.94 | 2.99 | 1.025 | 1.469 | 305.30 | 34.5 |

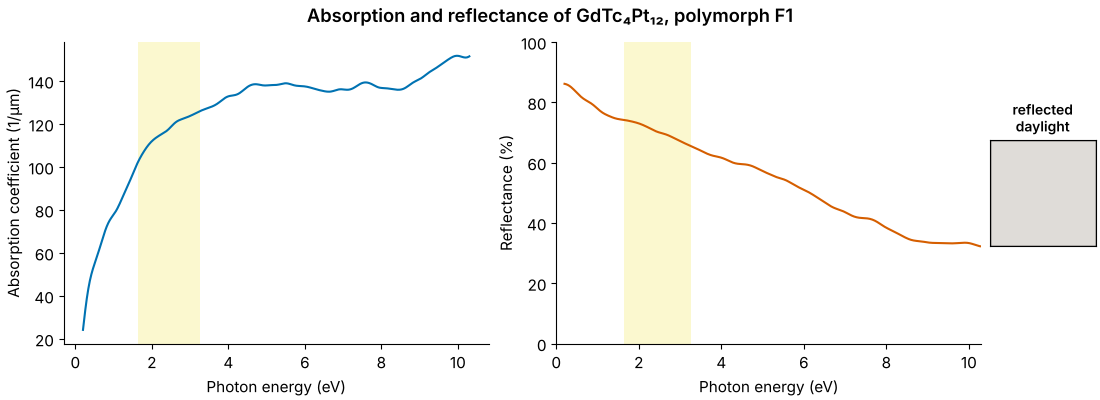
Ordering F1-45 (Cm). The absorption coefficient of the mean permittivity (left), and the reflectance face on as a mean over polarisations, smoothed by 0.05 eV (middle). Yellow marks the visible range. The square is the colour of reflected daylight.

Reflected daylight has the CIELAB coordinates L* 88, a* 0, b* 2, which is light grey.

### Energy loss and films

A fast electron loses energy in proportion to −Im(1/ε), which peaks at a plasmon, where ε₁ passes through zero. A peak at which ε₁ stays far from zero comes from transitions between bands, and the main plasmon can lie above the range shown. Local fields, which are left out, move such peaks.

A free-standing film of thickness d passes the share |(1 − r²) e^(iδ) / (1 − r² e^(2iδ))|² of the light, with r = (√ε − 1)/(√ε + 1) and δ = 2π √ε d/λ. The table gives it in %, for the mean permittivity.

| Wavelength (nm) | 5 nm | 20 nm | 50 nm |
| --- | --- | --- | --- |
| 193 | 47.1 | 6.8 | 0.1 |
| 248 | 41.2 | 5.1 | 0.1 |
| 355 | 34.7 | 4.2 | 0.1 |
| 405 | 32.5 | 3.8 | 0.1 |
| 486 | 28.9 | 3.3 | 0.1 |
| 589 | 25.9 | 2.9 | 0.1 |
| 656 | 24.0 | 2.7 | 0.1 |
| 1064 | 21.8 | 2.8 | 0.2 |
| 1550 | 19.2 | 2.5 | 0.3 |
| 2500 | 17.7 | 2.3 | 0.4 |

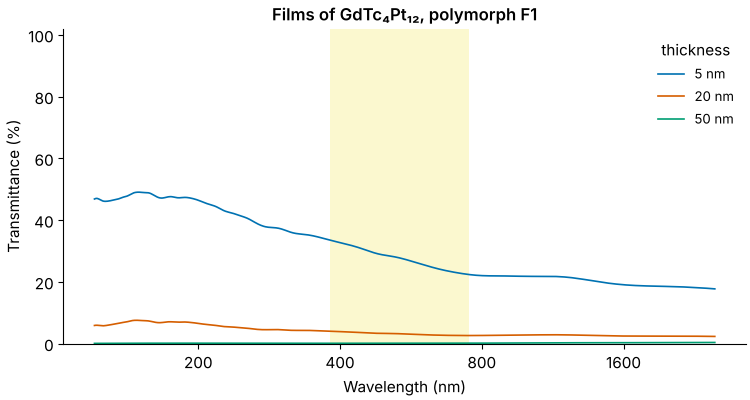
Ordering F1-45 (Cm). The transmittance of free-standing films of fine grains. Yellow marks the visible range.

### Error bars

Each value was found again on each mesh alone. Its error bar is their standard deviation. The meshes are close to each other, and all have the same count along a₂ and a₃, so that covers only part of the sampling's error, and not the smearing, the functional or the assumed damping.

|  | Value | 2×2×2 | 3×2×2 | 4×2×2 | ± |
| --- | --- | --- | --- | --- | --- |
| Plasma energy of the free electrons, as a root mean square (eV) | 1.59 | left out | 1.85 | 1.28 | 0.40 |
| Least principal plasma energy (eV) | 0.86 | left out | 0.86 | 0.86 | 0.00 |
| Greatest principal plasma energy (eV) | 2.16 | left out | 2.53 | 1.71 | 0.58 |
| Reflectance at 193 nm (%) | 47.6 | 49.4 | 45.8 | 47.7 | 1.8 |
| Reflectance at 450 nm (%) | 68.8 | 71.9 | 67.0 | 67.6 | 2.7 |
| Reflectance at 589 nm (%) | 72.5 | 74.7 | 71.4 | 71.3 | 2.0 |
| Reflectance at 1550 nm (%) | 80.1 | 81.3 | 79.4 | 79.4 | 1.1 |

## Means over the orderings

The weights are scaled to add to one: 0.691 and 0.309. The spread is the weighted standard deviation, and the error bar is the weighted mean of the orderings' own.

|  | F1-1 (Cm) | F1-45 (Cm) | Weighted mean | Spread |
| --- | --- | --- | --- | --- |
| Plasma energy of the free electrons, as a root mean square (eV) | 1.46 | 1.59 | 1.50 | 0.06 |
| Least principal plasma energy (eV) | 1.07 | 0.86 | 1.01 | 0.10 |
| Greatest principal plasma energy (eV) | 1.90 | 2.16 | 1.98 | 0.12 |
| Reflectance at 193 nm (%) | 47.5 | 47.6 | 47.5 ± 1.2 | 0.0 |
| Reflectance at 450 nm (%) | 67.6 | 68.8 | 68.0 ± 2.2 | 0.6 |
| Reflectance at 589 nm (%) | 70.6 | 72.5 | 71.2 ± 1.4 | 0.9 |
| Reflectance at 1550 nm (%) | 77.9 | 80.1 | 78.6 ± 0.8 | 1.0 |

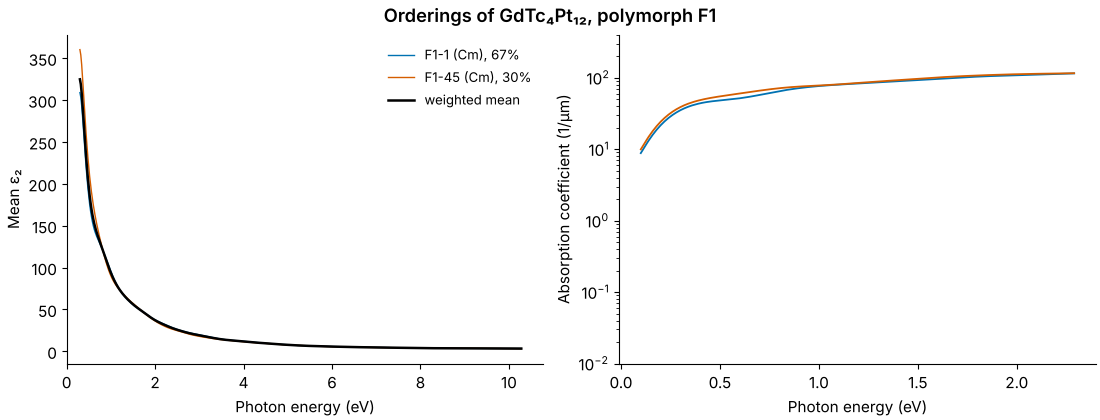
The mean ε₂ of each ordering, with the weight that it stands for at 300 K, and their weighted mean, smoothed by 0.05 eV (left), and each one's absorption near its edge (right). Any shift is each ordering's own.

## Limits

The means and the spread mix two methods: the principal plasma energies are BoltzTraP2's in F1-1 (Cm) (1.073, 1.270 and 1.896 eV, from a separate interpolation of the bands), and VASP's rougher ones in F1-45 (Cm).

The filling is smeared by 0.2 eV, which lowers the plasma energy of a band not much wider than that. The error bars don't cover it.

Along an axis with only two k-points symmetry can cancel the velocity, so VASP's plasma energy along it is probably too low, and a value near zero isn't a result.

n, k, α, the loss function and the films use the plain mean of ε, which is rough wherever ε₁ has unlike signs along the axes.

Further known sources of error: the limited number of empty bands.
